# Inelastic neutron scattering: Si4SnPbO12, polymorph F2

The nominal charges in Si4SnPbO12 are Si +4, Sn +4, Pb +4 and O -2.

The phonons here are calculated in the learned interatomic potential that was used for the structure search.

A neutron that creates a phonon loses that phonon's energy, so the scattering at each momentum transfer Q maps the spectrum. For one mode of angular frequency ω and eigenvector e, the strength is |Σ b·exp(−Q·U·Q/2)·(Q·e)/√m|²·(n + 1)·ħ/(2ω). Σ runs over the primitive cell's N atoms, b is the natural element's coherent scattering length in pymatgen's table, U the atom's mean square displacement, m its mass and n the mode's occupation. The dynamical matrix is taken at Q with the atoms' positions in its phases, so e already holds the phase factor through which the atoms interfere. S(Q, E) is the sum of the strengths in an energy bin, averaged over the directions of Q, and divided by N and by the bin's width. Modes under 0.1 THz are left out.

Polymorph F2 is an ensemble of orderings. This covers ordering F2-1 (P-1, 36 atoms) and ordering F2-2 (C2, 18 atoms), which stand for 93% and 7% of its weight at 300 K, each for itself and for any uncalculated orderings that are assigned to it.

## Ordering F2-1

The phonons are the learned potential's, from a supercell of 3384 atoms. In each of 40 shells of Q, 0.25 1/Å thick, 100 vectors were drawn at random. The table gives S(Q, E) in thousandths of fm² per meV and atom, averaged over ranges of Q in 1/Å. Empty rows are skipped. Below the optical modes the scattering comes from few of the vectors, and is the least sure. Warming fills the low modes, but its thermal factor also weakens every one-phonon line, so the warm spectrum can lie under the cold one at high energies.

| Energy (meV) | 20 K, Q 0 to 2 | 20 K, Q 2 to 4 | 20 K, Q 4 to 6 | 20 K, Q 6 to 8 | 20 K, Q 8 to 10 | 300 K, Q 2 to 10 |
| --- | --- | --- | --- | --- | --- | --- |
| 0.0 to 2.6 | 0.0 | 4.5 | 0.3 | 19.3 | 12.6 | 80.2 |
| 2.6 to 5.2 | 0.2 | 2.5 | 9.7 | 9.1 | 29.8 | 62.8 |
| 5.2 to 7.8 | 0.7 | 9.1 | 22.9 | 45.7 | 80.8 | 132.1 |
| 7.8 to 10.4 | 1.1 | 14.6 | 36.5 | 61.1 | 107.9 | 144.6 |
| 10.4 to 13.1 | 1.3 | 12.8 | 38.2 | 63.1 | 102.9 | 116.1 |
| 13.1 to 15.7 | 1.7 | 16.7 | 50.9 | 88.5 | 133.8 | 127.4 |
| 15.7 to 18.3 | 2.4 | 23.9 | 64.7 | 105.4 | 168.7 | 139.7 |
| 18.3 to 20.9 | 1.7 | 19.1 | 51.2 | 84.2 | 124.4 | 97.8 |
| 20.9 to 23.5 | 1.2 | 10.9 | 31.3 | 52.0 | 80.8 | 58.9 |
| 23.5 to 26.1 | 0.8 | 8.2 | 23.6 | 36.0 | 59.1 | 40.5 |
| 26.1 to 28.7 | 1.2 | 9.2 | 27.0 | 41.1 | 68.2 | 42.9 |
| 28.7 to 31.3 | 1.8 | 13.5 | 38.7 | 58.5 | 92.5 | 55.7 |
| 31.3 to 33.9 | 1.3 | 9.6 | 27.5 | 44.3 | 72.6 | 40.1 |
| 33.9 to 36.6 | 1.3 | 10.5 | 30.1 | 51.0 | 82.7 | 44.6 |
| 36.6 to 39.2 | 1.4 | 11.2 | 32.2 | 54.8 | 89.8 | 46.3 |
| 39.2 to 41.8 | 0.9 | 6.5 | 18.9 | 29.9 | 47.4 | 24.7 |
| 41.8 to 44.4 | 0.7 | 6.2 | 17.7 | 29.5 | 42.6 | 23.4 |
| 44.4 to 47.0 | 1.4 | 11.0 | 28.5 | 52.6 | 80.3 | 41.1 |
| 47.0 to 49.6 | 1.3 | 9.2 | 25.6 | 47.8 | 71.0 | 35.3 |
| 49.6 to 52.2 | 1.2 | 6.3 | 18.4 | 29.9 | 46.1 | 22.8 |
| 52.2 to 54.8 | 0.8 | 4.6 | 14.2 | 22.6 | 36.7 | 17.9 |
| 54.8 to 57.5 | 0.7 | 3.6 | 13.2 | 19.2 | 36.2 | 16.3 |
| 57.5 to 60.1 | 0.2 | 1.1 | 3.2 | 7.0 | 8.6 | 4.5 |
| 60.1 to 62.7 | 0.7 | 5.7 | 17.5 | 28.9 | 46.1 | 21.5 |
| 62.7 to 65.3 | 0.3 | 1.9 | 6.9 | 11.9 | 18.3 | 8.4 |
| 65.3 to 67.9 | 0.5 | 2.8 | 8.5 | 13.8 | 22.7 | 10.3 |
| 67.9 to 70.5 | 0.8 | 4.9 | 13.8 | 24.6 | 38.5 | 17.9 |
| 70.5 to 73.1 | 1.0 | 4.6 | 13.4 | 21.9 | 36.6 | 16.9 |
| 73.1 to 75.7 | 0.7 | 3.2 | 8.2 | 14.8 | 20.1 | 10.3 |
| 75.7 to 78.3 | 0.3 | 1.3 | 3.5 | 6.5 | 10.2 | 4.7 |
| 78.3 to 81.0 | 0.0 | 0.0 | 0.0 | 0.0 | 0.1 | 0.0 |
| 81.0 to 83.6 | 0.2 | 1.2 | 3.5 | 6.8 | 9.5 | 4.4 |
| 83.6 to 86.2 | 0.2 | 1.1 | 3.0 | 5.5 | 8.5 | 3.8 |
| 86.2 to 88.8 | 0.4 | 1.3 | 4.0 | 8.0 | 12.3 | 5.4 |
| 88.8 to 91.4 | 0.2 | 0.8 | 2.5 | 3.9 | 7.0 | 3.0 |
| 91.4 to 94.0 | 0.1 | 0.7 | 1.9 | 3.6 | 5.8 | 2.5 |
| 94.0 to 96.6 | 0.2 | 0.9 | 1.9 | 3.9 | 6.5 | 2.8 |
| 96.6 to 99.2 | 0.2 | 1.7 | 3.2 | 6.9 | 9.9 | 4.7 |
| 99.2 to 101.8 | 0.3 | 2.6 | 5.5 | 11.2 | 15.7 | 7.6 |
| 101.8 to 104.5 | 0.1 | 1.6 | 3.3 | 5.7 | 8.3 | 4.1 |
| 104.5 to 107.1 | 0.2 | 1.7 | 3.4 | 5.8 | 9.1 | 4.3 |
| 107.1 to 109.7 | 0.2 | 1.5 | 2.3 | 5.4 | 8.4 | 3.8 |
| 109.7 to 112.3 | 0.2 | 1.1 | 2.4 | 5.3 | 7.1 | 3.5 |
| 112.3 to 114.9 | 0.1 | 0.7 | 1.4 | 2.5 | 5.1 | 2.1 |
| 114.9 to 117.5 | 0.1 | 0.4 | 0.8 | 2.0 | 3.1 | 1.4 |
| 117.5 to 120.1 | 0.1 | 0.3 | 0.6 | 1.6 | 1.4 | 0.8 |
| 120.1 to 122.7 | 0.3 | 1.8 | 3.6 | 8.6 | 11.0 | 5.0 |
| 122.7 to 125.4 | 0.1 | 0.3 | 0.6 | 1.6 | 1.8 | 0.9 |
| 125.4 to 128.0 | 0.3 | 2.0 | 4.1 | 8.9 | 12.1 | 5.4 |
| 128.0 to 130.6 | 0.2 | 1.4 | 2.5 | 6.8 | 7.6 | 3.7 |
| 130.6 to 133.2 | 0.2 | 0.9 | 1.9 | 4.3 | 5.3 | 2.5 |
| 133.2 to 135.8 | 0.2 | 2.1 | 3.7 | 8.7 | 10.7 | 5.1 |
| 135.8 to 138.4 | 0.2 | 1.2 | 2.1 | 5.5 | 5.8 | 2.9 |
| 138.4 to 141.0 | 0.5 | 2.4 | 4.5 | 10.9 | 13.5 | 6.3 |
| 141.0 to 143.6 | 0.4 | 2.1 | 4.2 | 10.1 | 12.3 | 5.8 |
| 143.6 to 146.2 | 0.2 | 1.2 | 2.2 | 5.4 | 5.8 | 2.9 |
| 146.2 to 148.9 | 0.0 | 0.3 | 0.7 | 1.7 | 1.7 | 0.9 |
| 148.9 to 151.5 | 0.0 | 0.1 | 0.1 | 0.3 | 0.4 | 0.2 |

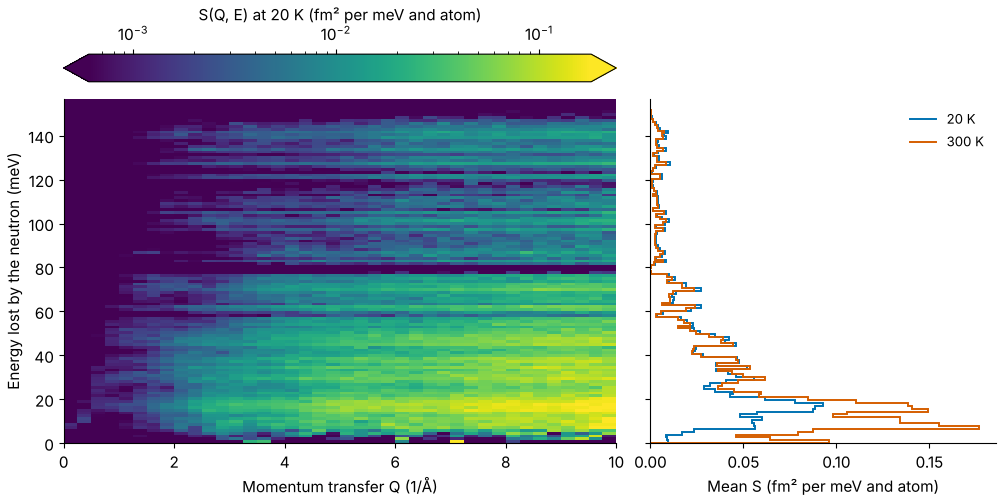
The coherent one-phonon scattering by a powder of ordering F2-1 at 20 K (left, on a logarithmic scale), and its mean over Q from 2 to 10 1/Å at two temperatures (right). The speckle comes from sampling 100 vectors in each shell of Q.

These are the peaks of the mean spectrum at 20 K. A peak is a bin, 1.31 meV wide, that stands over three combined standard errors above the dip between it and any higher one. The search starts after the first bin that lies wholly above 0.1 THz, and at most the ten highest are listed.

| Energy (meV) | THz | S (fm² per meV and atom) | Standard error of S over ten batches of directions |
| --- | --- | --- | --- |
| 11.1 | 2.68 | 0.0601 | ±0.0021 |
| 17.6 | 4.26 | 0.0926 | ±0.0020 |
| 29.4 | 7.10 | 0.0556 | ±0.0013 |
| 34.6 | 8.37 | 0.0520 | ±0.0010 |
| 37.2 | 9.00 | 0.0474 | ±0.0010 |
| 45.0 | 10.89 | 0.0460 | ±0.0010 |
| 54.2 | 13.10 | 0.0230 | ±0.0008 |
| 62.0 | 15.00 | 0.0274 | ±0.0007 |
| 69.9 | 16.89 | 0.0269 | ±0.0008 |
| 75.1 | 18.15 | 0.0131 | ±0.0005 |

## Ordering F2-2

The phonons are the learned potential's, from a supercell of 3150 atoms. In each of 40 shells of Q, 0.25 1/Å thick, 100 vectors were drawn at random. The table gives S(Q, E) in thousandths of fm² per meV and atom, averaged over ranges of Q in 1/Å. Empty rows are skipped. Below the optical modes the scattering comes from few of the vectors, and is the least sure. Warming fills the low modes, but its thermal factor also weakens every one-phonon line, so the warm spectrum can lie under the cold one at high energies.

| Energy (meV) | 20 K, Q 0 to 2 | 20 K, Q 2 to 4 | 20 K, Q 4 to 6 | 20 K, Q 6 to 8 | 20 K, Q 8 to 10 | 300 K, Q 2 to 10 |
| --- | --- | --- | --- | --- | --- | --- |
| 0.0 to 2.6 | 0.0 | 0.2 | 3.4 | 11.0 | 30.5 | 85.1 |
| 2.6 to 5.2 | 0.1 | 2.5 | 12.7 | 27.2 | 20.3 | 82.0 |
| 5.2 to 7.7 | 0.6 | 8.5 | 25.7 | 41.5 | 78.5 | 132.2 |
| 7.7 to 10.3 | 1.3 | 13.4 | 36.8 | 69.6 | 103.1 | 149.1 |
| 10.3 to 12.9 | 1.2 | 13.8 | 39.4 | 66.9 | 110.8 | 124.4 |
| 12.9 to 15.5 | 1.7 | 17.0 | 47.6 | 84.2 | 129.4 | 124.4 |
| 15.5 to 18.1 | 2.3 | 23.0 | 66.0 | 113.4 | 169.7 | 145.3 |
| 18.1 to 20.7 | 1.7 | 18.6 | 51.0 | 84.4 | 131.4 | 100.9 |
| 20.7 to 23.2 | 1.2 | 11.6 | 32.5 | 57.5 | 87.8 | 63.8 |
| 23.2 to 25.8 | 0.9 | 9.1 | 24.1 | 39.8 | 61.7 | 43.0 |
| 25.8 to 28.4 | 1.0 | 7.6 | 22.8 | 40.0 | 63.5 | 40.0 |
| 28.4 to 31.0 | 1.7 | 12.7 | 35.7 | 56.1 | 97.0 | 55.7 |
| 31.0 to 33.6 | 1.4 | 10.4 | 29.9 | 51.6 | 70.0 | 42.6 |
| 33.6 to 36.1 | 1.1 | 11.4 | 30.9 | 53.3 | 82.4 | 45.7 |
| 36.1 to 38.7 | 1.4 | 11.1 | 31.3 | 49.1 | 81.8 | 42.9 |
| 38.7 to 41.3 | 1.0 | 7.6 | 20.5 | 33.9 | 54.4 | 28.0 |
| 41.3 to 43.9 | 0.7 | 5.6 | 16.2 | 25.2 | 39.0 | 21.0 |
| 43.9 to 46.5 | 1.4 | 9.9 | 27.3 | 48.7 | 75.1 | 38.7 |
| 46.5 to 49.0 | 1.6 | 9.7 | 29.8 | 48.2 | 75.4 | 38.2 |
| 49.0 to 51.6 | 1.3 | 7.0 | 21.4 | 35.6 | 50.6 | 26.1 |
| 51.6 to 54.2 | 0.9 | 4.6 | 13.3 | 23.0 | 32.9 | 16.9 |
| 54.2 to 56.8 | 0.7 | 4.0 | 12.7 | 20.6 | 34.2 | 16.3 |
| 56.8 to 59.4 | 0.3 | 1.8 | 5.7 | 8.8 | 13.8 | 6.8 |
| 59.4 to 62.0 | 0.6 | 4.7 | 13.6 | 25.1 | 38.0 | 18.1 |
| 62.0 to 64.5 | 0.4 | 3.0 | 8.5 | 13.3 | 23.0 | 10.4 |
| 64.5 to 67.1 | 0.5 | 3.1 | 8.9 | 15.0 | 20.2 | 10.2 |
| 67.1 to 69.7 | 0.9 | 4.2 | 13.0 | 22.2 | 36.1 | 16.4 |
| 69.7 to 72.3 | 0.9 | 4.7 | 13.4 | 22.5 | 38.0 | 17.4 |
| 72.3 to 74.9 | 0.6 | 2.9 | 9.1 | 16.2 | 24.2 | 11.6 |
| 74.9 to 77.4 | 0.6 | 2.7 | 7.0 | 13.4 | 20.0 | 9.5 |
| 77.4 to 80.0 | 0.0 | 0.0 | 0.0 | 0.0 | 0.0 | 0.0 |
| 80.0 to 82.6 | 0.1 | 0.6 | 2.5 | 3.6 | 5.1 | 2.5 |
| 82.6 to 85.2 | 0.2 | 1.0 | 2.7 | 4.6 | 7.1 | 3.3 |
| 85.2 to 87.8 | 0.5 | 2.1 | 5.1 | 8.6 | 15.2 | 6.5 |
| 87.8 to 90.3 | 0.2 | 1.0 | 2.0 | 3.8 | 5.9 | 2.7 |
| 90.3 to 92.9 | 0.2 | 0.8 | 2.0 | 3.5 | 6.4 | 2.7 |
| 92.9 to 95.5 | 0.1 | 0.7 | 2.0 | 4.4 | 4.5 | 2.5 |
| 95.5 to 98.1 | 0.3 | 1.5 | 4.1 | 7.1 | 9.7 | 4.9 |
| 98.1 to 100.7 | 0.2 | 2.3 | 4.6 | 9.3 | 14.1 | 6.5 |
| 100.7 to 103.3 | 0.2 | 2.3 | 4.0 | 8.7 | 12.0 | 5.9 |
| 103.3 to 105.8 | 0.1 | 0.7 | 2.1 | 3.0 | 5.9 | 2.6 |
| 105.8 to 108.4 | 0.2 | 1.3 | 2.7 | 5.7 | 7.1 | 3.7 |
| 108.4 to 111.0 | 0.2 | 1.3 | 2.2 | 5.0 | 9.0 | 3.8 |
| 111.0 to 113.6 | 0.2 | 1.1 | 2.2 | 4.9 | 7.9 | 3.5 |
| 113.6 to 116.2 | 0.2 | 0.5 | 1.2 | 2.4 | 3.5 | 1.6 |
| 116.2 to 118.7 | 0.1 | 0.3 | 0.4 | 1.3 | 2.5 | 1.0 |
| 118.7 to 121.3 | 0.1 | 0.4 | 0.8 | 1.7 | 3.0 | 1.2 |
| 121.3 to 123.9 | 0.3 | 1.9 | 3.6 | 7.9 | 10.7 | 4.8 |
| 123.9 to 126.5 | 0.1 | 0.9 | 1.8 | 3.9 | 4.9 | 2.3 |
| 126.5 to 129.1 | 0.5 | 2.9 | 5.2 | 12.2 | 15.1 | 7.1 |
| 129.1 to 131.6 | 0.1 | 0.8 | 1.5 | 3.4 | 4.3 | 2.0 |
| 131.6 to 134.2 | 0.2 | 2.1 | 3.5 | 9.2 | 11.3 | 5.3 |
| 134.2 to 136.8 | 0.1 | 0.9 | 2.0 | 4.3 | 5.2 | 2.5 |
| 136.8 to 139.4 | 0.3 | 1.7 | 3.5 | 8.6 | 9.8 | 4.8 |
| 139.4 to 142.0 | 0.5 | 2.5 | 4.7 | 10.7 | 14.8 | 6.6 |
| 142.0 to 144.6 | 0.3 | 1.6 | 2.9 | 6.8 | 9.4 | 4.2 |
| 144.6 to 147.1 | 0.1 | 1.0 | 1.7 | 4.3 | 5.3 | 2.5 |
| 147.1 to 149.7 | 0.0 | 0.2 | 0.4 | 0.8 | 0.8 | 0.5 |
| 149.7 to 152.3 | 0.0 | 0.0 | 0.0 | 0.1 | 0.0 | 0.0 |

These are the peaks of the mean spectrum at 20 K. A peak is a bin, 1.29 meV wide, that stands over three combined standard errors above the dip between it and any higher one. The search starts after the first bin that lies wholly above 0.1 THz, and at most the ten highest are listed.

| Energy (meV) | THz | S (fm² per meV and atom) | Standard error of S over ten batches of directions |
| --- | --- | --- | --- |
| 16.1 | 3.90 | 0.0988 | ±0.0026 |
| 31.6 | 7.65 | 0.0543 | ±0.0019 |
| 34.2 | 8.27 | 0.0483 | ±0.0019 |
| 38.1 | 9.21 | 0.0533 | ±0.0014 |
| 45.8 | 11.08 | 0.0439 | ±0.0013 |
| 61.3 | 14.82 | 0.0300 | ±0.0010 |
| 69.0 | 16.70 | 0.0268 | ±0.0006 |
| 71.6 | 17.32 | 0.0218 | ±0.0005 |
| 75.5 | 18.26 | 0.0186 | ±0.0008 |
| 140.0 | 33.86 | 0.0124 | ±0.0004 |

## Limits

The bars cover the sampling alone. Incoherent scattering, absorption, scattering by several phonons and the modes' widths are left out, as is which Q and E an instrument can reach. No separate long-range electric term is added to the phonons, so the splitting of longitudinal from transverse optical modes is missing at Γ and rough near it.
